# The statistical mechanics of CaNi5Sn3

CaNi5Sn3 is treated as an alloy, with no charges. This works out the orderings within each of its polymorphs, which polymorph is lowest at each temperature, and whether it would split into other compounds. These energies come from a learned interatomic potential, not from DFT, and are for static structures at zero pressure. Heights are in meV per atom above the lowest state that the search found. A structure is given by its space group, its conventional cell in Å and degrees, and one atom of each site, with its Wyckoff position and fractional coordinates. Wave vectors and meshes refer to the primitive cell that was calculated, which isn't always the one printed. An atom's neighbours are those within 1.2 times the distance of its nearest, with each distance scaled by the two atoms' covalent radii, and any within the sum of those radii.

## Exchanges

The energy in eV to exchange two atoms and relax, from the cheapest to the dearest exchange tried:
In S1, in a cell of 36 atoms: Ca with Ni, 1.35 to 3.75; Ca with Sn, 2.64 to 3.12; Ni with Sn, 1.37 to 3.08.
In S2, in a cell of 36 atoms: Ca with Ni, 1.44 to 4.76; Ca with Sn, 3.44 to 3.57; Ni with Sn, 1.49 to 2.85.
In S3, in a cell of 36 atoms: Ca with Ni, 1.42 to 4.82; Ca with Sn, 3.11 to 3.58; Ni with Sn, 1.47 to 2.78.
In S4, in a cell of 54 atoms: Ca with Ni, 0.65 to 4.52; Ca with Sn, 2.03 to 3.47; Ni with Sn, 0.85 to 3.05.
In S5, in a cell of 54 atoms: Ca with Ni, 1.27 to 5.30; Ca with Sn, 1.42 to 3.57; Ni with Sn, 0.03 to 2.56.
In S6, in a cell of 54 atoms: Ca with Ni, 1.35 to 5.22; Ca with Sn, 2.30 to 3.51; Ni with Sn, 1.19 to 3.03.
In S7, in a cell of 54 atoms: Ca with Ni, 1.29 to 4.67; Ca with Sn, 2.72 to 3.87; Ni with Sn, 1.44 to 2.72.
In S8, in a cell of 54 atoms: Ca with Ni, 1.66 to 4.29; Ca with Sn, 1.59 to 3.34; Ni with Sn, 0.38 to 2.76.
In S9, in a cell of 54 atoms: Ca with Ni, 0.64 to 4.40; Ca with Sn, 0.87 to 3.50; Ni with Sn, 0.96 to 2.88.
In S10, in a cell of 54 atoms: Ca with Ni, 2.03 to 4.79; Ca with Sn, 1.76 to 3.54; Ni with Sn, 0.70 to 3.36.
In S11, in a cell of 36 atoms: Ca with Ni, 1.80 to 4.27; Ca with Sn, 0.00 to 3.86; Ni with Sn, 1.53 to 2.57.
In S12, in a cell of 54 atoms: Ca with Ni, 1.35 to 5.19; Ca with Sn, 1.80 to 3.37; Ni with Sn, 0.10 to 2.37.

## Framework F1

Framework F1 was taken from state S11. In its cell of 36 atoms, Ca and Sn share sites, which gives 1820 arrangements. With the shared sites taken as alike it has space group Pmma, and 16 symmetry operations map the cell on itself. Symmetry leaves 166 distinct ones, and all were relaxed. In 100 the atoms left the framework as they relaxed.

At 300 K, kT = 0.02585 eV. For F1, the 10 largest terms g exp(−ΔE/kT), with ΔE in eV for the cell of 36 atoms above its lowest ordering, and g the number of arrangements that an ordering stands for:
16 × exp(−0.0001/0.02585) = 15.96
8 × exp(−0.0001/0.02585) = 7.956
8 × exp(−0.0002/0.02585) = 7.944
1 × exp(−0.0000/0.02585) = 1
8 × exp(−3.2966/0.02585) = 3.333e-55
8 × exp(−3.3049/0.02585) = 2.419e-55
16 × exp(−3.7353/0.02585) = 2.841e-62
16 × exp(−3.8387/0.02585) = 5.206e-64
16 × exp(−3.8613/0.02585) = 2.177e-64
1 × exp(−3.8266/0.02585) = 5.203e-65
The other 156 orderings add 0.
Z = 32.86, so F = −kT ln Z = -0.0903 eV for the cell, or -2.51 meV/atom. The mean ΔE is 0.0001 eV, so S = ln Z + ⟨ΔE⟩/kT = 3.492 + 0.004 = 3.497 k for the cell, against ln 1820 = 7.507 k for a random arrangement.

At 900 K, kT = 0.07756 eV. For F1, the 10 largest terms g exp(−ΔE/kT), with ΔE in eV for the cell of 36 atoms above its lowest ordering, and g the number of arrangements that an ordering stands for:
16 × exp(−0.0001/0.07756) = 15.99
8 × exp(−0.0001/0.07756) = 7.985
8 × exp(−0.0002/0.07756) = 7.981
1 × exp(−0.0000/0.07756) = 1
8 × exp(−3.2966/0.07756) = 2.773e-18
8 × exp(−3.3049/0.07756) = 2.492e-18
16 × exp(−3.7353/0.07756) = 1.937e-20
16 × exp(−3.8387/0.07756) = 5.108e-21
16 × exp(−3.8613/0.07756) = 3.82e-21
4 × exp(−3.8821/0.07756) = 7.299e-22
The other 156 orderings add 0.
Z = 32.95, so F = −kT ln Z = -0.2711 eV for the cell, or -7.53 meV/atom. The mean ΔE is 0.0001 eV, so S = ln Z + ⟨ΔE⟩/kT = 3.495 + 0.001 = 3.497 k for the cell, against ln 1820 = 7.507 k for a random arrangement.

For F1 against temperature: the mean energy and the free energy of the arrangements (meV/atom above the lowest state, without vibrations), their entropy and heat capacity (k per atom), the lowest ordering's share, and the Warren–Cowley parameters of nearest shared sites (Ca-Sn), which are negative where unlike neighbours are commoner than by chance. Where the atoms' sizes differ much, that shell can miss the longer bonds, and since the parameters are normalised by the overall composition they can then pass their usual bounds. An ordering's symmetry copies count as arrangements here. A random arrangement's entropy is 0.209 k per atom.
100 K: E +22.7, F +21.8, S 0.097, C 0.000, lowest 3.1%, α 0.02; 97% has left the framework
200 K: E +22.7, F +21.0, S 0.097, C 0.000, lowest 3.0%, α 0.02; 97% has left the framework
300 K: E +22.7, F +20.2, S 0.097, C 0.000, lowest 3.0%, α 0.02; 97% has left the framework
450 K: E +22.7, F +18.9, S 0.097, C 0.000, lowest 3.0%, α 0.02; 97% has left the framework
600 K: E +22.7, F +17.7, S 0.097, C 0.000, lowest 3.0%, α 0.02; 97% has left the framework
750 K: E +22.7, F +16.4, S 0.097, C 0.000, lowest 3.0%, α 0.02; 97% has left the framework
900 K: E +22.7, F +15.1, S 0.097, C 0.000, lowest 3.0%, α 0.02; 97% has left the framework
1050 K: E +22.7, F +13.9, S 0.097, C 0.000, lowest 3.0%, α 0.02; 97% has left the framework
1200 K: E +22.7, F +12.6, S 0.097, C 0.000, lowest 3.0%, α 0.02; 97% has left the framework
1500 K: E +22.7, F +10.1, S 0.097, C 0.000, lowest 3.0%, α 0.02; 97% has left the framework
1800 K: E +22.7, F +7.6, S 0.097, C 0.000, lowest 3.0%, α 0.02; 97% has left the framework

The lowest ordering of F1:
Pmma; a 16.167, b 4.208, c 4.437, α 90.0, β 90.0, γ 90.0
Ca 2b 0.500 0.500 0.000
Ni 4j 0.332 0.500 0.364
Ni 4i 0.334 0.000 0.011
Ni 2e 0.250 0.000 0.497
Sn 4i 0.412 0.000 0.509
Sn 2f 0.250 0.500 0.868
Ca has 18 neighbours at 3.16–4.44 Å (uncounted ones from 3.91); Ni has 10 to 12 neighbours at 2.54–3.41 Å (uncounted ones from 3.49); Sn has 10 neighbours at 2.54–3.40 Å (uncounted ones from 3.49).
Volume 16.77 Å³/atom. Energy +22.7 meV/atom.

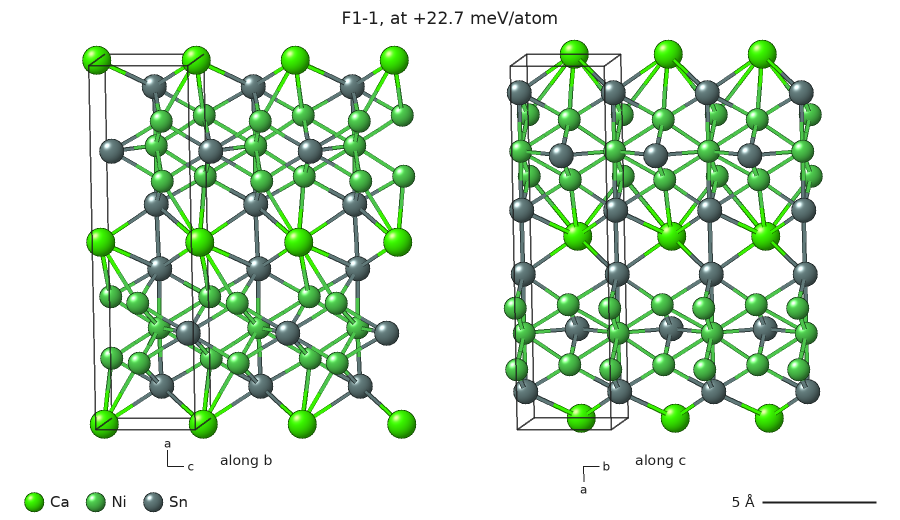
F1-1, at +22.7 meV/atom, seen along b (left) and along c (right), with its conventional cell outlined.

The special quasirandom structure of F1, relaxed:
P1; a 6.381, b 6.700, c 14.645, α 95.0, β 97.8, γ 98.4
Ca 0.735 0.040 0.108
Ca 0.245 0.260 0.492
Ca 0.152 0.750 0.590
Ca 0.176 0.396 0.246
Ni 0.636 0.905 0.720
Ni 0.412 0.061 0.282
Ni 0.937 0.069 0.625
Ni 0.585 0.507 0.413
Ni 0.770 0.274 0.735
Ni 0.346 0.177 0.119
Ni 0.678 0.837 0.887
Ni 0.468 0.557 0.107
Ni 0.033 0.022 0.796
Ni 0.615 0.374 0.234
Ni 0.111 0.412 0.674
Ni 0.931 0.584 0.359
Ni 0.509 0.520 0.670
Ni 0.900 0.909 0.444
Ni 0.316 0.732 0.780
Ni 0.861 0.620 0.176
Ni 0.142 0.397 0.835
Ni 0.052 0.937 0.975
Ni 0.546 0.461 0.843
Ni 0.010 0.937 0.288
Sn 0.632 0.790 0.551
Sn 0.759 0.351 0.559
Sn 0.795 0.205 0.359
Sn 0.359 0.150 0.723
Sn 0.799 0.599 0.005
Sn 0.819 0.208 0.905
Sn 0.618 0.753 0.280
Sn 0.293 0.805 0.400
Sn 0.893 0.652 0.775
Sn 0.347 0.227 0.955
Sn 0.198 0.823 0.142
Sn 0.333 0.703 0.953
Ca has 10 to 13 neighbours at 2.66–3.82 Å (uncounted ones from 3.27); Ni has 7 to 11 neighbours at 2.36–3.49 Å (uncounted ones from 2.73); Sn has 5 to 12 neighbours at 2.46–3.56 Å (uncounted ones from 2.95).
Volume 16.95 Å³/atom. Energy +178.6 meV/atom.

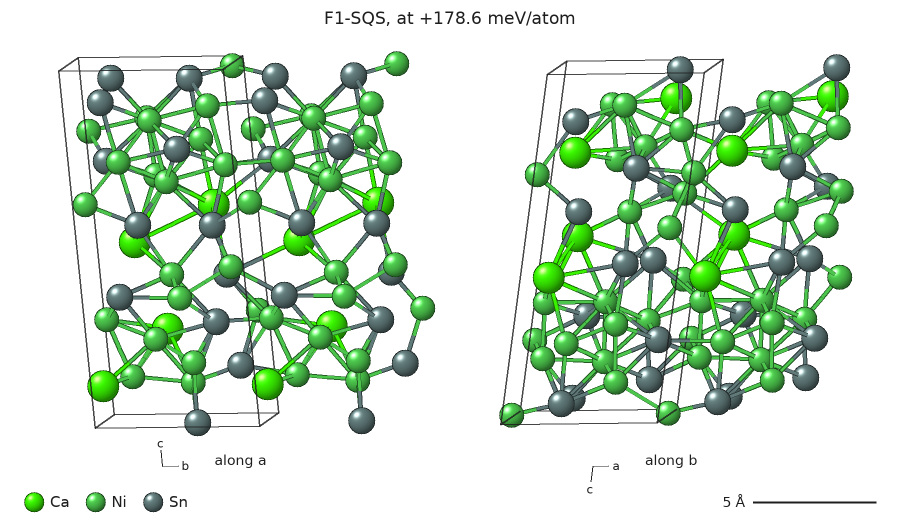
F1-SQS, at +178.6 meV/atom, seen along a (left) and along b (right), with its conventional cell outlined.

## Competing phases

114 phases of these elements were relaxed in the same potential. They are known or predicted structures, some with an element swapped. The lowest mixture of them with the composition CaNi5Sn3, by shares of the atoms, with formation energies in eV per atom:
0.3472 of Ni3Sn2 (Pnma), -0.3404
0.5833 of CaNi4Sn2 (I4/mcm), -0.3897
0.0694 of Ca2NiSn2 (C2/m), -0.6013
The mixture's formation energy is -0.3873 and that of the lowest state of CaNi5Sn3 is -0.3615 eV per atom, so the crystal lies 25.8 meV/atom above the mixture at 0 K, without zero-point energy. At 0 K in this potential, CaNi5Sn3 is unstable against decomposition into Ni3Sn2, CaNi4Sn2 and Ca2NiSn2. A competing phase that the list lacks would raise that height.

Other phases, with the space group that each started in, its formation energy in eV per atom and its height in meV per atom above that mixture's plane:
CaNiSn (Pnma) -0.529, +3
Ca3Ni6Sn5 (Immm) -0.460, +4
Ca3Ni2Sn3 (Cmcm) -0.571, +5
Ca3NiSn3 (C2/m) -0.626, +5
Ni5Sn3 (C2/c) -0.317, +14
Ni19Sn12 (C2) -0.321, +14
CaSn (Cmcm) -0.689, +16
Ni4Sn3 (Pm) -0.331, +20
Ca3Ni4Sn4 (I-43m) -0.481, +23
CaNiSn (P4/nmm) -0.508, +24
Ca3Ni2Sn4 (C2/m) -0.548, +27
CaNiSn2 (Cmcm) -0.513, +29
Ni3Sn (P63/mmc) -0.252, +31
Ca7Sn6 (Pnma) -0.684, +31
Ni3Sn (Pm-3m) -0.251, +32
CaNi2Sn2 (C2/m) -0.436, +35
Ni3Sn (Pmmn) -0.245, +38
Ca31Sn20 (I4/mcm) -0.696, +38
Ca36Sn23 (P4/mbm) -0.695, +40
Ni3Sn2 (R-3m) -0.297, +43
Ca5Sn4 (Pnma) -0.675, +45
Ca7Ni4Sn13 (P4/m) -0.538, +47
Ca2Ni3Sn5 (Cmc21) -0.460, +49
Ca5Sn3 (I4/mcm) -0.689, +49
Ca4Ni4Sn3 (Cmcm) -0.478, +50
CaNi6Sn6 (Immm) -0.362, +52
Ca2Ni3Sn2 (Pmma) -0.431, +52
NiSn (Pbam) -0.320, +58
Ca2Sn (Pnma) -0.689, +61
CaSn (P4/mmm) -0.641, +64
Ca9Sn5 (R-3) -0.679, +64
Ca9Sn5 (R3) -0.679, +64
Ni25Sn9 (P-3) -0.223, +65
NiSn (P63/mmc) -0.313, +66
CaNi2Sn2 (I4/mmm) -0.404, +67
Ni31Sn12 (P321) -0.225, +69
Ni5Sn2 (P63cm) -0.223, +73
Ca3Sn2 (P43212) -0.658, +74
Ni2Sn (P63/mmc) -0.240, +74
Ni2Sn (Pnma) -0.240, +74
CaNi2Sn (P63/mmc) -0.371, +75
Ca5Sn3 (P63/mcm) -0.661, +78
Ca2Sn (Fm-3m) -0.670, +79
NiSn (P6/mmm) -0.299, +79
Ca2Sn (P63/mmc) -0.670, +80
CaNi2Sn (Pmma) -0.366, +80
Ni7Sn8 (P2/m) -0.309, +83
Ni7Sn3 (C2/m) -0.219, +83
Ni3Sn2 (Cmcm) -0.250, +90
Ca3Ni2Sn7 (Cmmm) -0.471, +103
CaNiSn3 (Cmmm) -0.442, +106
Ni3Sn4 (C2/m) -0.300, +106
CaNi9Sn2 (P4/mbm) -0.192, +114
Ni5Sn (C2/m) -0.136, +115
Ca3Sn4 (P63/m) -0.560, +126
CaNi4Sn6 (I-42m) -0.329, +127
Ca2Sn3 (P4/mbm) -0.546, +132
Ca3Sn5 (Cmcm) -0.532, +139
Ni2Sn3 (P63/mmc) -0.270, +147
Ni8Sn (I4/mmm) -0.079, +150
CaNiSn3 (I4mm) -0.395, +153
CaSn2 (R-3m) -0.503, +157
Ca4NiSn8 (Pmm2) -0.458, +166
Ni5Sn7 (I4mm) -0.234, +177
CaSn2 (P63mc) -0.482, +178
CaSn2 (R-3m) -0.481, +179
Ni (Fm-3m) 0.000, +187
Ca2NiSn6 (Amm2) -0.392, +195
NiSn2 (Fm-3m) -0.239, +204
Ni (P63/mmc) 0.020, +207
NiSn2 (I41/acd) -0.228, +215
Ca2Ni17 (P63/mmc) -0.040, +216
CaNi5 (P6/mmm) -0.080, +216
CaNi5 (Imma) -0.080, +216
Ca2Ni7 (R-3m) -0.113, +219
CaNi3 (R-3m) -0.127, +223
Ca5Sn2 (Cccm) -0.539, +224
Ca5Ni13 (R-3m) -0.133, +236
CaNi12 (I4/mmm) -0.001, +236
CaSn3 (Pm-3m) -0.390, +248
CaNi2 (Fd-3m) -0.144, +260
CaNi2 (P63/mmc) -0.135, +270
Ni (Im-3m) 0.085, +272
CaNi4Sn12 (Im-3) -0.224, +272
CaNi2 (P63/mmc) -0.122, +283
Ca3Sn (P63/m) -0.460, +312
Ca3Sn (Pm-3m) -0.456, +316
Ca3Sn (P63/mmc) -0.455, +317
Ca2Ni3 (Cmce) -0.121, +327
CaNi (R-3m) -0.095, +418
Ca6Ni2Sn (Immm) -0.235, +429
CaNi (Pnma) -0.081, +432
Ca5Ni4 (C2/m) -0.053, +497
Ca3Ni2 (Cmmm) -0.064, +514
Ca3Ni2 (R-3) -0.047, +531
Ca2Ni (Pnma) -0.080, +542
Sn (Fd-3m) 0.000, +570
Sn (I41/amd) 0.015, +585
Ca5Ni2 (C2/c) -0.041, +612
Ca3Ni (Pnma) -0.060, +616
Sn (Pm-3n) 0.062, +632
Sn (I4/mmm) 0.064, +634
Ca3Ni (Pnma) -0.039, +637
Ca5Ni (Pnma) -0.028, +703
Ca4Ni (Pm-3m) 0.004, +712
Ca (Fm-3m) 0.000, +839
Ca (P63/mmc) 0.000, +839
Ca (P63/mmc) 0.001, +841
Ca (Im-3m) 0.011, +850

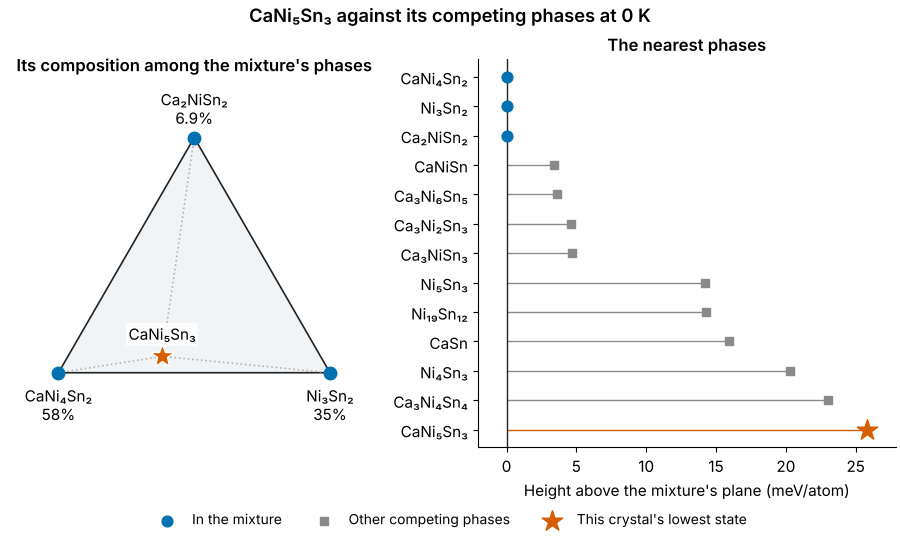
At 0 K the lowest state of CaNi5Sn3 lies 25.8 meV/atom above the lowest mixture of the competing phases that were tried, which by shares of the atoms is 58% CaNi4Sn2, 35% Ni3Sn2 and 6.9% Ca2NiSn2. On the right, the lowest form of each nearby phase is set against a plane through the mixture's energies.

## The polymorphs against temperature

A polymorph is one ordered structure, or one framework with all its orderings, and states of nearly the same structure count as one. Its free energy is its static energy, with the free energy of its own orderings if it has any, plus harmonic vibrations, which for a framework are interpolated between those of up to three orderings. The symmetry copies of a framework's lowest ordering don't count as entropy in it. Polymorphs don't mix: at each temperature the crystal takes the one of lowest free energy. The harmonic estimate flatters floppy frameworks, above all when hot, and knows nothing of melting. Orderings are worked out for only a few frameworks at most, so any other polymorph has no entropy of mixing, and its free energy is an upper bound.

The polymorphs in order of free energy at 300 K, with the space group (at a tolerance of its own, so it can differ from the other tables') and the volume in Å³/atom of the lowest state, and the energy in meV per atom above the products: static, and then the free energy at 100, 300, 600 and 900 K:
S1, P-62m, 16.44: +25.8; +26.2, +26.7, +27.5, +28.3
S2, Pmma, 16.75: +38.5; +39.3, +40.0, +41.3, +42.6 (orderings of one framework, which takes in F1)
S5, Amm2, 16.45: +44.0; +43.7, +43.1, +42.1, +41.1
S4, Pm, 16.53: +42.8; +43.0, +43.3, +43.8, +44.3
S6, Pm, 16.51: +45.1; +45.1, +44.9, +44.5, +44.2
S8, Pm, 16.49: +46.8; +46.7, +46.4, +45.9, +45.4
S9, Pm, 16.43: +47.4; +47.1, +46.7, +46.0, +45.3
S10, Pm, 16.44: +47.7; +47.4, +46.9, +46.2, +45.4
S13, Pm, 16.48: +49.1; +48.7, +48.0, +47.0, +46.0
S12, P1, 16.57: +49.0; +48.8, +48.3, +47.6, +46.9
S18, P1, 16.50: +50.9; +50.5, +49.7, +48.5, +47.3
S21, P21/m, 16.50: +51.3; +50.7, +50.0, +48.8, +47.6
S15, P1, 16.57: +50.4; +50.4, +50.1, +49.8, +49.5
S339, P-6m2, 16.50: +77.6; +74.3, +68.9, +60.4, +51.9 (soft modes, so its free energy is rough)

Would CaNi5Sn3 split into other compounds? At each temperature in K, its lowest polymorph, that polymorph's free energy in meV per atom above the products', so that it splits where this is positive, and the reaction:
0 (static): S1, +25.8; 8 CaNi5Sn3 → 5 Ni3Sn2 + 6 CaNi4Sn2 + Ca2NiSn2
100: S1, +26.2; 8 CaNi5Sn3 → 5 Ni3Sn2 + 6 CaNi4Sn2 + Ca2NiSn2
200: S1, +26.4; 8 CaNi5Sn3 → 5 Ni3Sn2 + 6 CaNi4Sn2 + Ca2NiSn2
300: S1, +26.7; 8 CaNi5Sn3 → 5 Ni3Sn2 + 6 CaNi4Sn2 + Ca2NiSn2
450: S1, +27.1; 8 CaNi5Sn3 → 5 Ni3Sn2 + 6 CaNi4Sn2 + Ca2NiSn2
600: S1, +27.5; 8 CaNi5Sn3 → 5 Ni3Sn2 + 6 CaNi4Sn2 + Ca2NiSn2
750: S1, +27.9; 8 CaNi5Sn3 → 5 Ni3Sn2 + 6 CaNi4Sn2 + Ca2NiSn2
900: S1, +28.3; 8 CaNi5Sn3 → 5 Ni3Sn2 + 6 CaNi4Sn2 + Ca2NiSn2

In this potential, at 100, 200, 300, 450, 600, 750 and 900 K CaNi5Sn3 is unstable, and would split into Ca2NiSn2, CaNi4Sn2 and Ni3Sn2. The products are the lowest mixture of the competing phases at each temperature, as ordered harmonic solids or ideal gases at 1 bar. There are no liquids, so a temperature at which a gas appears is rough. They form no solid solutions, which flatters a hot crystal. Nothing here says how fast it would split.

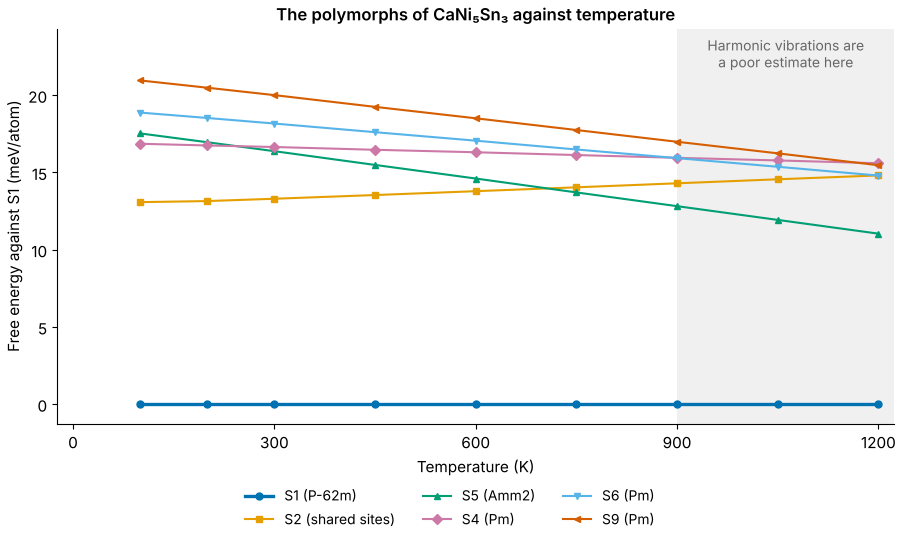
The free energies of the 6 polymorphs that come nearest to the lowest at some temperature up to 900 K, each with harmonic vibrations and any orderings of its own. The lowest is S1 from 100 to 900 K. The next is S2 at 300 K, 13.3 meV/atom higher, and S5 at 900 K, 12.8 meV/atom higher.

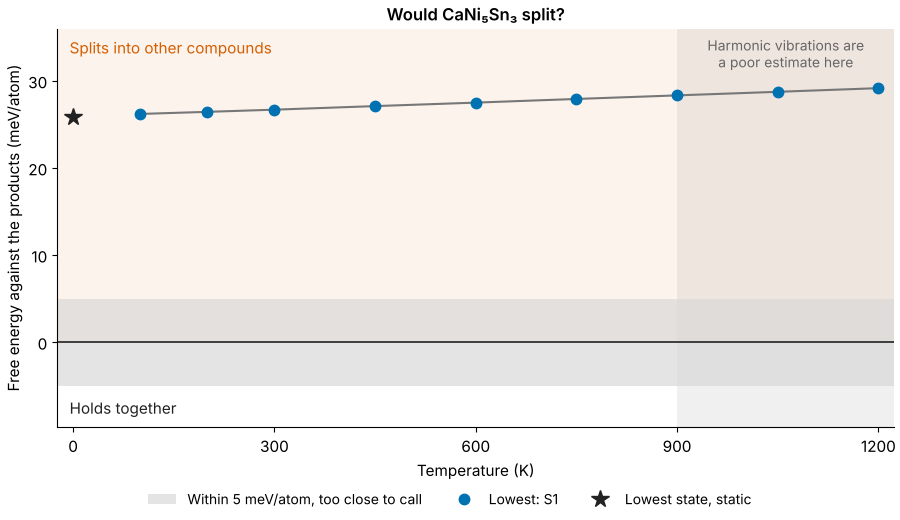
The free energy of the lowest polymorph against the lowest products at each temperature, in the learned potential with harmonic vibrations on both sides. It lies at +26.7 meV/atom at 300 K and +28.3 at 900 K. The products are Ca2NiSn2, CaNi4Sn2 and Ni3Sn2 at 300 K, and the same at 900 K. They form no solid solutions, and nothing is allowed to melt.
